# Phonon polaritons: RbMgAuBr4, polymorph S3

The nominal charges in RbMgAuBr4 are Rb +1, Mg +2, Au +1 and Br -1.

The modes are from r²SCAN+rVV10, and the response to a field from r²SCAN, in our DFT code.

Light and a polar vibration of the same frequency mix into a phonon polariton. Its wave vector is k = 2πν√ε(ν), where ε(ν) is ε∞ plus each mode's S/(ν₀² − ν²). The strengths S follow from the Born charges and the modes, and are printed in the log of the infrared spectrum.

With ε∞ of 3.439, 3.423 and 3.508 along x, y and z, and without damping, these give the following. A dash marks a negative permittivity, at which no wave travels. Only the diagonal is used, which is approximate in a crystal of this low symmetry.

| cm⁻¹ | ε xx | ε yy | ε zz | k/2π along x, y, z's fields (cm⁻¹) |
| --- | --- | --- | --- | --- |
| 5.4 | 6.94 | 7.30 | 6.14 | 14 15 13 |
| 10.4 | 7.02 | 7.34 | 6.19 | 28 28 26 |
| 15.4 | 7.20 | 7.41 | 6.28 | 41 42 39 |
| 20.4 | 7.67 | 7.55 | 6.46 | 56 56 52 |
| 25.4 | 6.20 | 7.94 | 6.99 | 63 72 67 |
| 30.4 | 6.49 | 5.41 | 3.73 | 77 71 59 |
| 35.4 | 21.48 | 12.70 | 6.27 | 164 126 89 |
| 40.4 | 7.53 | 8.18 | 7.11 | 111 116 108 |
| 45.4 | 8.53 | 7.90 | 7.04 | 133 128 120 |
| 50.4 | 17.25 | 17.65 | 12.90 | 209 212 181 |
| 55.4 | 16.34 | 10.96 | 10.94 | 224 183 183 |
| 60.4 | 1.95 | 6.28 | 7.46 | 84 151 165 |
| 65.4 | -554.29 | -52.83 | -70.50 | – – – |
| 70.4 | -11.96 | 9.12 | 7.66 | – 213 195 |
| 75.4 | 9.30 | 15.85 | 9.43 | 230 300 232 |
| 80.4 | -3.18 | 7.46 | 4.37 | – 220 168 |
| 85.4 | -5.62 | 3.12 | -9.61 | – 151 – |
| 90.4 | 4.25 | 8.94 | 5.21 | 186 270 206 |
| 95.4 | 4.37 | 24.83 | -4.68 | 199 475 – |
| 100.4 | 10.01 | 15.88 | 15.03 | 318 400 389 |
| 105.4 | 2.96 | -21.40 | -2.63 | 181 – – |
| 110.4 | 1.27 | -6.68 | 1.43 | 124 – 132 |
| 115.4 | 3.76 | 0.98 | 1.78 | 224 114 154 |
| 120.4 | 8.09 | 6.56 | 2.94 | 342 308 207 |
| 125.4 | 4.61 | 3.36 | 3.12 | 269 230 222 |
| 130.4 | 4.95 | 6.04 | 3.51 | 290 320 244 |
| 135.4 | 5.31 | 7.55 | 3.75 | 312 372 262 |
| 140.4 | 8.61 | 90.15 | 4.09 | 412 1333 284 |
| 145.4 | 5.57 | 9.69 | 4.20 | 343 453 298 |
| 150.4 | 6.00 | 13.05 | 3.93 | 368 543 298 |
| 155.4 | 6.50 | 16.95 | 4.11 | 396 640 315 |
| 160.4 | 9.00 | 66.96 | 4.31 | 481 1313 333 |
| 165.4 | 4.00 | -45.01 | 4.35 | 331 – 345 |
| 170.4 | 5.96 | -15.60 | 4.36 | 416 – 356 |
| 175.4 | 7.04 | -6.08 | 4.53 | 465 – 373 |
| 180.4 | 8.03 | -3.00 | 4.65 | 511 – 389 |
| 185.4 | 9.58 | -0.07 | 4.78 | 574 – 406 |
| 190.4 | 12.35 | -0.15 | 4.91 | 669 – 422 |
| 195.4 | -106.47 | -2.31 | 4.93 | – – 434 |
| 200.4 | 6.52 | 1.48 | 5.21 | 512 244 457 |
| 205.4 | 28.77 | 3.32 | 5.43 | 1102 374 479 |
| 210.4 | -35.32 | 0.24 | 5.70 | – 104 502 |
| 215.4 | -7.93 | 3.83 | 6.23 | – 422 538 |
| 220.4 | -2.86 | -12.04 | 5.26 | – – 505 |
| 225.4 | -0.43 | 0.44 | 6.51 | – 150 575 |
| 230.4 | 12.12 | 14.31 | 11.47 | 802 872 780 |
| 235.4 | 0.76 | -0.76 | -7.15 | 205 – – |
| 240.4 | 4.55 | 1.58 | 4.10 | 513 303 486 |
| 245.4 | 0.43 | 6.78 | 5.47 | 160 639 574 |
| 250.4 | 1.53 | -0.55 | 6.02 | 310 – 614 |
| 255.4 | 3.82 | 0.70 | 7.42 | 499 213 696 |
| 260.4 | 18.70 | 1.16 | 11.30 | 1126 280 875 |
| 265.4 | -3.89 | 1.43 | -2.85 | – 318 – |
| 270.4 | -0.11 | 2.27 | 13.73 | – 408 1002 |
| 275.4 | 0.47 | 1.76 | 9.20 | 189 365 835 |
| 280.4 | 1.25 | 1.89 | 15.70 | 314 386 1111 |
| 285.4 | -1.93 | 2.02 | 61.93 | – 405 2246 |
| 290.4 | 0.95 | 2.07 | -20.56 | 284 418 – |
| 295.4 | 1.37 | 2.16 | -7.03 | 346 434 – |
| 300.4 | 1.60 | 2.23 | -3.34 | 380 449 – |
| 305.4 | 1.77 | 2.30 | -1.60 | 406 463 – |
| 310.4 | 1.90 | 2.35 | -0.57 | 428 476 – |
| 315.4 | 2.01 | 2.41 | 0.10 | 448 489 102 |
| 320.4 | 2.11 | 2.45 | 0.59 | 465 502 245 |
| 325.4 | 2.19 | 2.50 | 0.95 | 482 514 317 |
| 330.4 | 2.27 | 2.54 | 1.23 | 498 526 367 |
| 335.4 | 2.33 | 2.58 | 1.46 | 512 538 405 |
| 340.4 | 2.39 | 2.61 | 1.65 | 526 550 437 |
| 345.4 | 2.44 | 2.64 | 1.80 | 540 562 464 |
| 350.4 | 2.49 | 2.67 | 1.94 | 553 573 488 |
| 355.4 | 2.54 | 2.70 | 2.05 | 566 584 509 |
| 360.4 | 2.58 | 2.73 | 2.15 | 579 595 529 |
| 365.4 | 2.62 | 2.75 | 2.24 | 591 606 547 |
| 370.4 | 2.65 | 2.78 | 2.32 | 603 617 564 |
| 375.4 | 2.68 | 2.80 | 2.39 | 615 628 580 |
| 380.4 | 2.71 | 2.82 | 2.45 | 627 639 595 |
| 385.4 | 2.74 | 2.84 | 2.51 | 638 649 610 |
| 390.4 | 2.77 | 2.86 | 2.56 | 649 660 624 |

Where some of the whole tensor's principal values are negative and others positive the crystal is hyperbolic, and guides light on cones. These are the ranges over which the number of negative values stays the same, leaving out those narrower than 3 cm⁻¹:

| From (cm⁻¹) | To (cm⁻¹) | Signs |
| --- | --- | --- |
| 164 | 169 | one principal value negative |
| 169 | 185 | one principal value negative |
| 186 | 192 | one principal value negative |
| 208 | 219 | one principal value negative |
| 231 | 234 | one principal value negative |
| 236 | 239 | one principal value negative |
| 243 | 247 | one principal value negative |
| 247 | 252 | one principal value negative |
| 266 | 273 | one principal value negative |
| 287 | 315 | one principal value negative |

A flat face binds a surface polariton near where ε rises through −1, and a small sphere resonates where it rises through −2. Taking each axis as if it were isotropic, and leaving out crossings that lie within 1 cm⁻¹ of a mode with strength along that axis:

| Axis | ε = −1 (cm⁻¹) | ε = −2 (cm⁻¹) |
| --- | --- | --- |
| x | 199, 224, 233, 245, 269 | 199, 223, 232, 244, 267 |
| y | 97, 108, 112, 187, 210, 223, 232, 250 | 108, 111, 183, 209, 232, 249 |
| z | 236, 266, 308 | 236, 266, 304 |

With a break of under 0.5 cm⁻¹ taken as none, the widest band in which ε is under −1 is 208.3–224.4 cm⁻¹ along x, 164.2–185.0 cm⁻¹ along y and 286.8–308.0 cm⁻¹ along z. Such a band can end within 1 cm⁻¹ of a mode, and so at a crossing that the table leaves out.

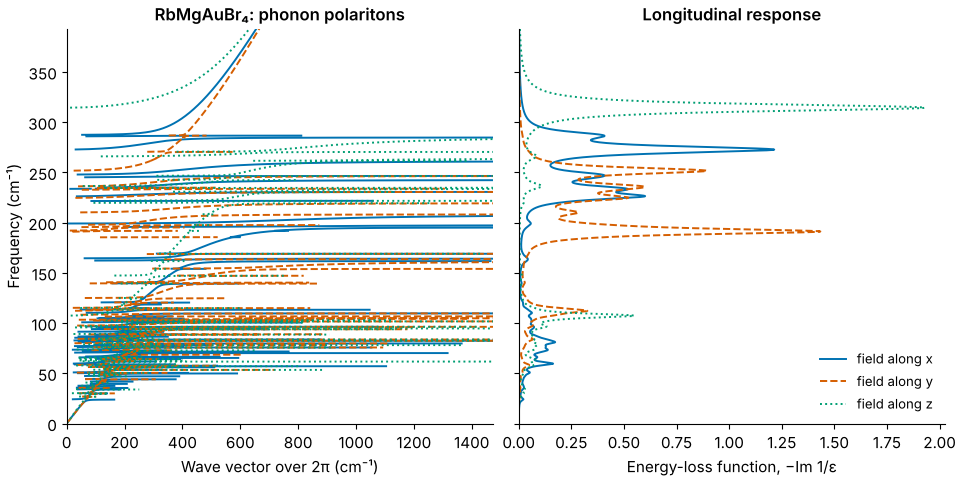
Left: the dispersion of light in polymorph S3 of RbMgAuBr4, without damping, for a field along each Cartesian axis. No wave travels where a curve is missing. Right: the energy-loss function with the assumed widths, which peaks at the longitudinal frequencies.

The widest ranges over which it is hyperbolic without a break, on a grid with steps of 0.07 cm⁻¹, are 287–315, 208–226 and 169–185 cm⁻¹.
